# Isotope shifts of the vibrations: Sn5PbCO4, polymorph S52

The nominal charges in Sn5PbCO4 are Sn +2, Pb +2, C -4 and O -2.

The modes are from r²SCAN+rVV10, in our DFT code. The log of the vibrations tells of the occupations.

Changing an isotope changes the masses and leaves the force constants alone, so the shifts show which atoms each line belongs to. The dynamical matrix was built again from the force constants that were calculated for the vibrations at Γ, with each of the elements below in turn given another mass, and modes were paired by the overlap of their eigenvectors. A star marks a pair whose squared overlap is under 0.7, where the new mass mixes neighbouring modes and the shift means little. The masses are physical constants.

| Element | Usual mass (amu) | Substituted mass (amu) |
| --- | --- | --- |
| C | 12.011 | 13.003 |
| O | 15.999 | 17.999 |
| Sn | 118.710 | 123.905 |

| cm⁻¹ | Symmetry | C's share (%), and shift with ¹³C (cm⁻¹) | O's share (%), and shift with ¹⁸O (cm⁻¹) | Sn's share (%), and shift with ¹²⁴Sn (cm⁻¹) |
| --- | --- | --- | --- | --- |
| 15.6 | A | 2, -0.01 | 9, -0.09 | 58, -0.20 |
| 21.3 | A | 0, 0.00 | 2, -0.02 | 54, -0.24 |
| 23.3 | A | 2, -0.02 | 11, -0.16 | 69, -0.34 |
| 27.0 | A | 0, 0.00 | 4, -0.09 | 82, -0.47 |
| 27.4 | A | 1, -0.01 | 12, -0.18 | 46, -0.27 |
| 31.3 | A | 1, -0.01 | 10, -0.19 | 50, -0.34 |
| 32.7 | A | 1, -0.01 | 6, -0.11 | 38, -0.27 |
| 33.5 | A | 0, 0.00 | 2, -0.04 | 70, -0.50 |
| 36.1 | A | 0, 0.00 | 2, -0.04 | 49, -0.38 |
| 36.4 | A | 0, -0.01 | 4, -0.08 | 46, -0.36 |
| 37.4 | A | 0, 0.00 | 1, -0.03 | 70, -0.57 |
| 40.0 | A | 1, -0.01 | 4, -0.09 | 46, -0.39 |
| 42.0 | A | 1, -0.01 | 4, -0.10 | 69, -0.62 |
| 43.7 | A | 1, -0.02 | 5, -0.14 | 60, -0.57 |
| 45.0 | A | 1, -0.02 | 6, -0.15 | 71, -0.68 |
| 47.2 | A | 1, -0.02 | 8, -0.25 | 75, -0.76 |
| 47.7 | A | 0, 0.00 | 1, -0.05 | 67, -0.68 |
| 47.9 | A | 1, -0.02 | 6, -0.16 | 84, -0.86 |
| 50.3 | A | 1, -0.01 | 4, -0.14 | 75, -0.80 |
| 51.2 | A | 1, -0.02 | 7, -0.23 | 75, -0.81 |
| 53.3 | A | 1, -0.01 | 4, -0.16 | 69, -0.78 |
| 54.9 | A | 1, -0.03 | 10, -0.32 | 65, -0.76 |
| 56.7 | A | 0, -0.01 | 3, -0.09 | 87, -1.05 |
| 57.9 | A | 1, -0.01 | 7, -0.26 | 76, -0.93 |
| 61.7 | A | 2, -0.04 | 15, -0.61 | 66, -0.89 |
| 62.6 | A | 1, -0.03 | 7, -0.25 | 64, -0.88 |
| 63.7 | A | 1, -0.03 | 7, -0.27 | 57, -0.75 |
| 64.9 | A | 1, -0.03 | 8, -0.40 | 74, -1.05 |
| 65.3 | A | 1, -0.02 | 5, -0.14 | 72, -0.96 |
| 67.1 | A | 1, -0.03 | 7, -0.28 | 68, -0.97 |
| 70.2 | A | 1, -0.03 | 5, -0.24 | 77, -1.14 |
| 72.2 | A | 2, -0.05 | 12, -0.53 | 79, -1.22 |
| 74.2 | A | 0, -0.02 | 4, -0.22 | 66, -1.04 |
| 77.5 | A | 1, -0.02 | 4, -0.17 | 83, -1.35 |
| 78.8 | A | 3, -0.08 | 23, -1.22 | 70, -1.19 |
| 80.5 | A | 1, -0.03 | 10, -0.38 | 72, -1.25 |
| 80.9 | A | 0, -0.01 | 2, -0.09 | 86, -1.47 |
| 81.8 | A | 2, -0.05 | 11, -0.51 | 84, -1.44 |
| 86.9 | A | 0, -0.01 | 3, -0.21 | 85, -1.57 |
| 91.7 | A | 1, -0.06 | 8, 0.26* | 75, -1.47 |
| 92.7 | A | 4, -0.16 | 32, -2.42* | 56, -1.07 |
| 95.4 | A | 0, -0.01 | 3, -0.12 | 77, -1.51* |
| 95.5 | A | 1, -0.03 | 8, -0.83* | 83, -1.74* |
| 97.1 | A | 2, -0.10 | 22, -1.12 | 70, -1.46 |
| 100.1 | A | 1, -0.04 | 13, -0.98 | 80, -1.70 |
| 102.6 | A | 3, -0.12 | 27, -2.00* | 68, -1.72* |
| 103.0 | A | 1, -0.04 | 13, -0.28 | 76, -1.43* |
| 105.9 | A | 2, -0.07 | 13, -0.89 | 84, -1.91 |
| 108.0 | A | 0, -0.02 | 4, -0.29 | 86, -1.98 |
| 111.2 | A | 0, -0.01 | 2, -0.13 | 80, -1.88 |
| 113.5 | A | 0, -0.01 | 1, -0.10 | 90, -2.15 |
| 115.5 | A | 7, -0.32 | 43, -3.13 | 50, -1.28 |
| 118.4 | A | 3, -0.18 | 23, -2.78* | 69, -1.88 |
| 120.3 | A | 2, -0.11 | 18, -0.52* | 71, -1.95 |
| 121.2 | A | 2, -0.10 | 27, -0.15* | 67, -1.65 |
| 122.4 | A | 2, -0.12 | 55, -5.45* | 40, -0.94 |
| 124.9 | A | 0, -0.01 | 3, -0.11 | 89, -2.28 |
| 125.7 | A | 5, -0.24 | 44, -3.38 | 51, -1.47 |
| 127.9 | A | 0, -0.03 | 5, -0.32 | 91, -2.36 |
| 130.1 | A | 0, -0.03 | 4, 0.18* | 89, -2.48 |
| 131.6 | A | 7, -0.38 | 45, -4.44 | 48, -1.88* |
| 132.7 | A | 2, -0.10 | 17, -0.10* | 78, -1.72* |
| 133.9 | A | 3, -0.14 | 31, -4.14* | 65, -2.12 |
| 135.0 | A | 1, -0.07 | 11, -0.34* | 86, -2.36* |
| 135.7 | A | 1, -0.09 | 9, -0.04 | 89, -2.49* |
| 136.2 | A | 6, -0.26 | 33, -2.70* | 61, -1.53 |
| 139.6 | A | 0, -0.01 | 2, 0.17* | 95, -2.79 |
| 140.2 | A | 0, -0.02 | 4, 0.22* | 93, -2.77 |
| 142.3 | A | 5, -0.30 | 50, -4.66 | 44, -1.67* |
| 143.9 | A | 1, -0.06 | 8, -0.05 | 89, -2.43* |
| 144.9 | A | 6, -0.34 | 57, -5.56* | 36, -1.00 |
| 148.5 | A | 0, 0.00 | 1, -0.06 | 98, -3.09 |
| 154.9 | A | 0, -0.02 | 6, -0.66 | 92, -3.08 |
| 158.5 | A | 6, -0.37 | 74, -7.10 | 20, -0.64 |
| 162.5 | A | 2, -0.14 | 59, -5.32 | 39, -1.39 |
| 166.6 | A | 5, -0.42 | 50, -4.14* | 45, -1.90 |
| 166.7 | A | 4, -0.17 | 64, -6.63* | 32, -0.78 |
| 176.1 | A | 5, -0.38 | 70, -7.40 | 25, -1.10 |
| 182.1 | A | 3, -0.19 | 28, -2.79 | 70, -2.52 |
| 189.3 | A | 10, -0.74 | 72, -7.81 | 19, -0.74 |
| 196.2 | A | 7, -0.59 | 51, -5.89 | 42, -1.82 |
| 203.2 | A | 4, -0.32 | 48, -7.58* | 48, -2.35 |
| 206.8 | A | 4, -0.40 | 75, -8.29 | 21, -0.85 |
| 208.7 | A | 6, -0.43 | 49, -4.51* | 46, -1.67 |
| 218.5 | A | 6, -0.58 | 72, -8.52 | 21, -0.95 |
| 227.8 | A | 7, -0.65 | 84, -10.89 | 9, -0.40 |
| 234.4 | A | 4, -0.34 | 81, -10.79 | 16, -0.76 |
| 247.0 | A | 8, -0.76 | 85, -12.09 | 7, -0.38 |
| 253.1 | A | 2, -0.24 | 80, -11.43 | 18, -0.94 |
| 259.9 | A | 8, -0.85 | 83, -12.27 | 9, -0.50 |
| 267.8 | A | 7, -0.80 | 83, -12.74 | 10, -0.57 |
| 269.5 | A | 7, -0.70 | 82, -12.60 | 11, -0.63 |
| 280.3 | A | 6, -0.66 | 79, -12.48 | 15, -0.90 |
| 290.5 | A | 4, -0.52 | 79, -12.98 | 16, -0.99 |
| 298.3 | A | 5, -0.57 | 88, -14.90 | 8, -0.48 |
| 306.1 | A | 4, -0.46 | 82, -14.30 | 14, -0.87 |
| 317.3 | A | 1, -0.14 | 81, -14.56 | 17, -1.14 |
| 334.9 | A | 4, -0.58 | 89, -16.97 | 7, -0.50 |
| 407.4 | A | 0, -0.04 | 97, -22.59 | 3, -0.23 |
| 453.3 | A | 1, -0.10 | 92, -23.68 | 8, -0.75 |
| 479.9 | A | 0, -0.07 | 93, -25.56 | 6, -0.64 |
| 525.7 | A | 1, -0.13 | 94, -28.20 | 5, -0.60 |
| 551.0 | A | 1, -0.12 | 95, -29.78 | 5, -0.56 |
| 604.9 | A | 0, -0.04 | 96, -33.16 | 4, -0.49 |
| 619.2 | A | 0, -0.10 | 94, -33.13 | 6, -0.77 |
| 655.2 | A | 9, -2.55 | 90, -34.19 | 0, -0.02 |
| 670.2 | A | 7, -2.03 | 93, -35.75 | 0, -0.02 |
| 679.8 | A | 7, -2.04 | 93, -36.22 | 0, -0.03 |
| 693.1 | A | 6, -1.83 | 93, -37.28 | 0, -0.03 |
| 696.0 | A | 6, -1.78 | 94, -37.49 | 0, -0.03 |
| 727.0 | A | 7, -2.04 | 93, -38.95 | 0, -0.02 |
| 739.4 | A | 7, -2.23 | 92, -39.40 | 0, -0.04 |
| 741.4 | A | 10, -3.17 | 90, -38.83 | 0, -0.04 |
| 802.2 | A | 78, -24.20 | 22, -9.57 | 0, 0.00 |
| 815.5 | A | 77, -23.90 | 23, -10.37 | 0, -0.01 |
| 821.9 | A | 77, -24.63 | 23, -10.29 | 0, -0.01 |
| 824.4 | A | 78, -24.98 | 22, -9.90 | 0, 0.00 |
| 1061.3 | A | 6, -2.97 | 94, -57.45 | 0, -0.01 |
| 1076.0 | A | 1, -0.28 | 99, -61.23 | 0, -0.01 |
| 1076.7 | A | 0, -0.22 | 99, -61.28 | 0, -0.01 |
| 1093.1 | A | 1, -0.39 | 99, -62.05 | 0, -0.02 |
| 1335.7 | A | 70, -35.80 | 30, -21.92 | 0, -0.02 |
| 1360.8 | A | 72, -37.95 | 27, -20.64 | 0, -0.03 |
| 1364.8 | A | 74, -38.86 | 26, -19.73 | 0, -0.02 |
| 1400.1 | A | 72, -39.14 | 27, -21.34 | 0, -0.03 |
| 1412.8 | A | 75, -40.68 | 25, -19.84 | 0, -0.02 |
| 1474.9 | A | 73, -41.80 | 26, -21.65 | 0, -0.02 |
| 1484.1 | A | 74, -42.28 | 26, -21.50 | 0, -0.02 |
| 1520.8 | A | 73, -43.07 | 27, -22.49 | 0, -0.02 |

For a small change of mass, or a mode that the element dominates, and unless the mode mixes with a near one of its own symmetry, a shift is close to ω[√(1 − s(1 − m/m′)) − 1], where m and m′ are the two masses and s is the element's share of the kinetic energy. That is exact for a diatomic molecule, and for any mode to first order in the change of mass. For the mode at 1093 cm⁻¹ (A) with ¹⁸O that is 1093.1 × [√(1 − 0.991 × 0.1111) − 1] = -61.96 cm⁻¹, against -62.05 from the whole matrix. The shifts are harmonic, and leave out the change of volume and the disorder of a mixture of isotopes.

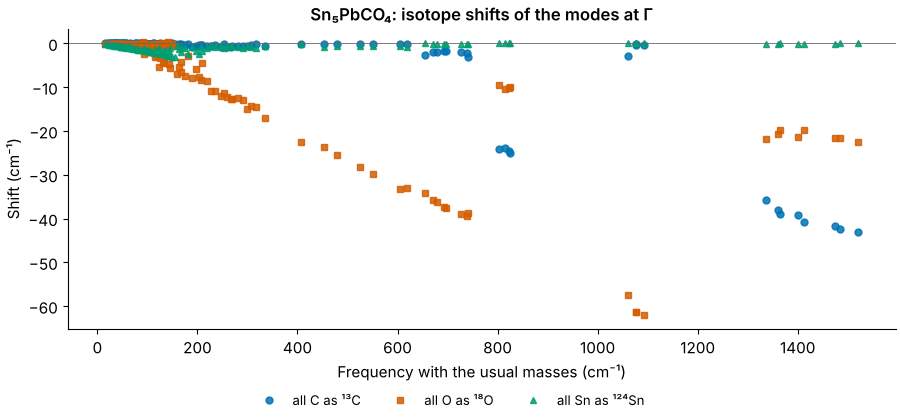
How far each real mode at Γ of polymorph S52 of Sn5PbCO4 moves when all atoms of one element are given another isotope's mass.
